# Fermi surface and conduction: MgTiH2N, polymorph S1

The bands are VASP's, in r²SCAN, with a Hubbard U where the polymorph has one.

The nominal charges in MgTiH2N are Mg +2, Ti +3, H -1 and N -3.

## Fermi surface and conduction of MgTiH2N (S1)

The values are those of state S1, which stands for the polymorph.

The cell, in Å, is the one relaxed in r²SCAN+rVV10, with 60 atoms. Tensors are in its Cartesian frame.

```
    4.5297    -2.6155    -0.0002
    4.5297     2.6155    -0.0002
   -3.0184     0.0000    22.4602
```

The density was found in r²SCAN without spin polarisation or U, in VASP, with plane waves to 500 eV on a 7×7×2 mesh. The levels were then calculated on a 16×16×4 mesh, at 282 distinct points, and BoltzTraP2's Fourier series carried them to a 125×125×21 one. All that took 2968 s on 60 CPUs (Intel Xeon). These are the levels of the 8 bands that come nearest to the Fermi level, in eV from VASP's value of it, at the 120 points where one is nearest.

| k | Band 125 | Band 126 | Band 127 | Band 128 | Band 129 | Band 130 | Band 131 | Band 132 |
| --- | --- | --- | --- | --- | --- | --- | --- | --- |
| (0.062, 0.062, 0) | 0.000 | 0.008 | 0.030 | 0.030 | 0.813 | 0.829 | 0.835 | 0.847 |
| (0.062, 0, 0.25) | 0.000 | 0.005 | 0.031 | 0.031 | 0.812 | 0.825 | 0.833 | 0.857 |
| (−0.062, −0.062, 0.25) | 0.000 | 0.007 | 0.030 | 0.030 | 0.815 | 0.824 | 0.828 | 0.858 |
| (−0.062, 0, 0.25) | −0.001 | 0.005 | 0.031 | 0.031 | 0.810 | 0.830 | 0.837 | 0.848 |
| (0.062, 0.062, 0.25) | 0.001 | 0.006 | 0.030 | 0.030 | 0.808 | 0.827 | 0.845 | 0.846 |
| (0.062, 0, 0) | −0.002 | 0.006 | 0.031 | 0.031 | 0.817 | 0.823 | 0.837 | 0.846 |
| (0.062, 0, 0.5) | 0.002 | 0.002 | 0.031 | 0.031 | 0.809 | 0.820 | 0.841 | 0.856 |
| (0.062, 0.062, 0.5) | 0.003 | 0.004 | 0.030 | 0.030 | 0.813 | 0.816 | 0.840 | 0.858 |
| (0, 0, 0) | 0.022 | 0.022 | 0.024 | 0.024 | 0.875 | 0.899 | 0.899 | 0.909 |
| (0, 0, 0.25) | 0.022 | 0.022 | 0.024 | 0.024 | 0.897 | 0.899 | 0.899 | 0.909 |
| (0, 0, 0.5) | 0.022 | 0.022 | 0.024 | 0.024 | 0.899 | 0.899 | 0.908 | 0.908 |
| (0.125, 0.062, 0) | −0.047 | −0.023 | 0.051 | 0.051 | 0.724 | 0.737 | 0.756 | 0.767 |
| (−0.062, 0.062, 0) | −0.048 | −0.024 | 0.052 | 0.053 | 0.724 | 0.737 | 0.757 | 0.768 |
| (−0.062, −0.125, 0.25) | −0.046 | −0.025 | 0.051 | 0.051 | 0.718 | 0.744 | 0.747 | 0.776 |
| (−0.062, 0.062, 0.25) | −0.045 | −0.028 | 0.053 | 0.053 | 0.716 | 0.738 | 0.755 | 0.778 |
| (0.125, 0.062, 0.25) | −0.043 | −0.029 | 0.051 | 0.051 | 0.714 | 0.735 | 0.759 | 0.778 |
| (0.125, 0, 0) | −0.059 | −0.030 | 0.051 | 0.053 | 0.695 | 0.703 | 0.721 | 0.750 |
| (0.125, 0.125, 0) | −0.058 | −0.030 | 0.050 | 0.052 | 0.686 | 0.719 | 0.725 | 0.739 |
| (−0.125, −0.125, 0.25) | −0.057 | −0.032 | 0.050 | 0.052 | 0.694 | 0.706 | 0.709 | 0.761 |
| (−0.125, 0, 0.25) | −0.056 | −0.034 | 0.051 | 0.053 | 0.682 | 0.722 | 0.727 | 0.740 |
| (0.125, 0.062, 0.5) | −0.039 | −0.034 | 0.051 | 0.051 | 0.714 | 0.727 | 0.767 | 0.779 |
| (0.125, 0, 0.25) | −0.054 | −0.037 | 0.051 | 0.052 | 0.687 | 0.702 | 0.718 | 0.766 |
| (−0.062, 0.062, 0.5) | −0.037 | −0.037 | 0.053 | 0.053 | 0.720 | 0.720 | 0.774 | 0.774 |
| (0.125, 0.125, 0.25) | −0.052 | −0.038 | 0.051 | 0.051 | 0.679 | 0.708 | 0.737 | 0.747 |
| (0.125, 0.125, 0.5) | −0.049 | −0.042 | 0.051 | 0.051 | 0.687 | 0.692 | 0.728 | 0.765 |
| (0.125, 0, 0.5) | −0.048 | −0.044 | 0.052 | 0.052 | 0.681 | 0.700 | 0.733 | 0.759 |
| (0.188, 0, 0) | −0.127 | −0.076 | 0.069 | 0.075 | 0.613 | 0.622 | 0.639 | 0.661 |
| (0.188, 0.188, 0) | −0.126 | −0.078 | 0.069 | 0.075 | 0.611 | 0.635 | 0.637 | 0.649 |
| (−0.188, −0.188, 0.25) | −0.126 | −0.078 | 0.069 | 0.075 | 0.611 | 0.629 | 0.630 | 0.665 |
| (−0.188, 0, 0.25) | −0.124 | −0.081 | 0.070 | 0.075 | 0.609 | 0.634 | 0.638 | 0.654 |
| (0.188, 0, 0.25) | −0.117 | −0.089 | 0.071 | 0.074 | 0.603 | 0.625 | 0.637 | 0.673 |
| (0.188, 0.188, 0.25) | −0.113 | −0.094 | 0.071 | 0.074 | 0.608 | 0.618 | 0.650 | 0.658 |
| (0.188, 0.188, 0.5) | −0.113 | −0.094 | 0.071 | 0.074 | 0.607 | 0.616 | 0.642 | 0.672 |
| (0.188, 0, 0.5) | −0.109 | −0.099 | 0.072 | 0.073 | 0.604 | 0.621 | 0.646 | 0.666 |
| (0.188, 0.062, 0) | −0.123 | −0.078 | 0.091 | 0.092 | 0.637 | 0.648 | 0.667 | 0.691 |
| (−0.125, 0.062, 0) | −0.124 | −0.078 | 0.092 | 0.093 | 0.638 | 0.652 | 0.669 | 0.685 |
| (0.188, 0.125, 0) | −0.122 | −0.079 | 0.091 | 0.092 | 0.633 | 0.657 | 0.671 | 0.680 |
| (−0.125, −0.188, 0.25) | −0.121 | −0.080 | 0.091 | 0.092 | 0.634 | 0.653 | 0.660 | 0.695 |
| (−0.062, −0.188, 0.25) | −0.121 | −0.081 | 0.091 | 0.092 | 0.630 | 0.660 | 0.667 | 0.685 |
| (−0.125, 0.062, 0.25) | −0.119 | −0.085 | 0.092 | 0.093 | 0.630 | 0.657 | 0.671 | 0.686 |
| (−0.062, 0.125, 0.25) | −0.117 | −0.087 | 0.092 | 0.093 | 0.631 | 0.648 | 0.666 | 0.701 |
| (0.188, 0.062, 0.25) | −0.113 | −0.090 | 0.091 | 0.092 | 0.625 | 0.649 | 0.669 | 0.702 |
| (0.188, 0.125, 0.25) | −0.112 | −0.092 | 0.091 | 0.092 | 0.625 | 0.649 | 0.680 | 0.690 |
| (0.188, 0.125, 0.5) | −0.109 | −0.095 | 0.091 | 0.092 | 0.627 | 0.643 | 0.674 | 0.701 |
| (0.188, 0.062, 0.5) | −0.108 | −0.096 | 0.092 | 0.092 | 0.624 | 0.648 | 0.678 | 0.695 |
| (−0.125, 0.062, 0.5) | −0.104 | −0.101 | 0.093 | 0.093 | 0.630 | 0.638 | 0.682 | 0.696 |
| (0.25, 0, 0) | −0.206 | −0.147 | 0.096 | 0.100 | 0.565 | 0.579 | 0.600 | 0.608 |
| (−0.25, 0, 0.25) | −0.203 | −0.151 | 0.096 | 0.100 | 0.569 | 0.575 | 0.600 | 0.607 |
| (0.25, 0.25, 0) | −0.204 | −0.152 | 0.097 | 0.100 | 0.574 | 0.575 | 0.599 | 0.600 |
| (0.25, 0, 0.25) | −0.193 | −0.162 | 0.097 | 0.099 | 0.563 | 0.582 | 0.600 | 0.609 |
| (−0.25, −0.25, 0.25) | −0.207 | −0.149 | 0.097 | 0.101 | 0.568 | 0.583 | 0.599 | 0.601 |
| (0.25, 0.25, 0.25) | −0.186 | −0.171 | 0.098 | 0.099 | 0.568 | 0.582 | 0.599 | 0.601 |
| (0.25, 0, 0.5) | −0.185 | −0.170 | 0.098 | 0.099 | 0.565 | 0.579 | 0.599 | 0.608 |
| (0.25, 0.25, 0.5) | −0.193 | −0.163 | 0.098 | 0.100 | 0.565 | 0.585 | 0.599 | 0.602 |
| (0.25, 0.062, 0) | −0.211 | −0.156 | 0.134 | 0.139 | 0.585 | 0.601 | 0.620 | 0.634 |
| (−0.188, −0.25, 0.25) | −0.211 | −0.157 | 0.134 | 0.140 | 0.587 | 0.607 | 0.614 | 0.631 |
| (−0.062, −0.25, 0.25) | −0.210 | −0.158 | 0.134 | 0.139 | 0.589 | 0.599 | 0.620 | 0.630 |
| (−0.188, 0.062, 0) | −0.212 | −0.155 | 0.135 | 0.140 | 0.589 | 0.609 | 0.615 | 0.628 |
| (0.25, 0.188, 0) | −0.210 | −0.158 | 0.135 | 0.139 | 0.591 | 0.608 | 0.612 | 0.627 |
| (−0.188, 0.062, 0.25) | −0.207 | −0.161 | 0.135 | 0.140 | 0.592 | 0.607 | 0.613 | 0.628 |
| (0.25, 0.062, 0.25) | −0.197 | −0.172 | 0.136 | 0.138 | 0.579 | 0.608 | 0.615 | 0.640 |
| (0.25, 0.188, 0.25) | −0.194 | −0.176 | 0.136 | 0.138 | 0.585 | 0.604 | 0.619 | 0.631 |
| (−0.062, 0.188, 0.25) | −0.202 | −0.167 | 0.136 | 0.139 | 0.584 | 0.606 | 0.616 | 0.637 |
| (0.25, 0.062, 0.5) | −0.194 | −0.175 | 0.136 | 0.138 | 0.581 | 0.607 | 0.616 | 0.636 |
| (0.25, 0.188, 0.5) | −0.198 | −0.172 | 0.136 | 0.138 | 0.582 | 0.606 | 0.617 | 0.637 |
| (−0.188, 0.062, 0.5) | −0.189 | −0.181 | 0.137 | 0.138 | 0.587 | 0.600 | 0.620 | 0.634 |
| (0.312, 0, 0) | −0.309 | −0.259 | 0.147 | 0.155 | 0.524 | 0.539 | 0.589 | 0.599 |
| (−0.312, 0, 0.25) | −0.307 | −0.261 | 0.147 | 0.154 | 0.528 | 0.534 | 0.578 | 0.611 |
| (−0.312, −0.312, 0.25) | −0.311 | −0.259 | 0.147 | 0.156 | 0.529 | 0.541 | 0.582 | 0.598 |
| (0.312, 0.312, 0) | −0.306 | −0.265 | 0.148 | 0.155 | 0.534 | 0.534 | 0.571 | 0.609 |
| (0.312, 0, 0.25) | −0.296 | −0.272 | 0.148 | 0.153 | 0.521 | 0.543 | 0.582 | 0.606 |
| (0.312, 0, 0.5) | −0.292 | −0.275 | 0.149 | 0.152 | 0.523 | 0.540 | 0.574 | 0.614 |
| (0.312, 0.312, 0.5) | −0.301 | −0.269 | 0.149 | 0.154 | 0.526 | 0.544 | 0.583 | 0.598 |
| (0.312, 0.312, 0.25) | −0.289 | −0.282 | 0.151 | 0.153 | 0.528 | 0.541 | 0.572 | 0.609 |
| (−0.125, 0.125, 0) | −0.230 | −0.173 | 0.176 | 0.176 | 0.599 | 0.622 | 0.628 | 0.639 |
| (0.25, 0.125, 0) | −0.228 | −0.175 | 0.175 | 0.175 | 0.596 | 0.615 | 0.631 | 0.646 |
| (0.25, 0.125, 0.25) | −0.213 | −0.192 | 0.175 | 0.175 | 0.589 | 0.619 | 0.631 | 0.652 |
| (−0.125, −0.25, 0.25) | −0.228 | −0.175 | 0.175 | 0.175 | 0.597 | 0.614 | 0.631 | 0.646 |
| (0.25, 0.125, 0.5) | −0.213 | −0.192 | 0.175 | 0.175 | 0.589 | 0.618 | 0.630 | 0.652 |
| (−0.125, 0.125, 0.25) | −0.222 | −0.182 | 0.176 | 0.176 | 0.597 | 0.614 | 0.632 | 0.647 |
| (−0.125, 0.125, 0.5) | −0.203 | −0.203 | 0.176 | 0.176 | 0.601 | 0.601 | 0.645 | 0.645 |
| (0.312, 0.062, 0) | −0.314 | −0.262 | 0.186 | 0.194 | 0.563 | 0.571 | 0.608 | 0.613 |
| (−0.25, 0.062, 0) | −0.316 | −0.261 | 0.186 | 0.195 | 0.565 | 0.578 | 0.598 | 0.613 |
| (−0.062, −0.312, 0.25) | −0.314 | −0.262 | 0.186 | 0.194 | 0.564 | 0.569 | 0.603 | 0.617 |
| (0.312, 0.25, 0) | −0.312 | −0.266 | 0.187 | 0.194 | 0.567 | 0.577 | 0.594 | 0.613 |
| (−0.25, 0.062, 0.25) | −0.311 | −0.265 | 0.187 | 0.194 | 0.565 | 0.577 | 0.595 | 0.615 |
| (−0.25, −0.312, 0.25) | −0.316 | −0.262 | 0.187 | 0.195 | 0.567 | 0.578 | 0.598 | 0.609 |
| (0.312, 0.062, 0.25) | −0.299 | −0.277 | 0.188 | 0.192 | 0.563 | 0.571 | 0.607 | 0.615 |
| (−0.062, 0.25, 0.25) | −0.304 | −0.273 | 0.188 | 0.193 | 0.564 | 0.579 | 0.599 | 0.613 |
| (0.312, 0.062, 0.5) | −0.299 | −0.278 | 0.188 | 0.191 | 0.564 | 0.568 | 0.603 | 0.618 |
| (0.312, 0.25, 0.5) | −0.305 | −0.274 | 0.188 | 0.193 | 0.566 | 0.581 | 0.597 | 0.611 |
| (0.312, 0.25, 0.25) | −0.295 | −0.283 | 0.190 | 0.191 | 0.566 | 0.580 | 0.593 | 0.614 |
| (−0.25, 0.062, 0.5) | −0.294 | −0.283 | 0.190 | 0.192 | 0.564 | 0.578 | 0.596 | 0.615 |
| (0.375, 0, 0) | −0.435 | −0.400 | 0.219 | 0.236 | 0.477 | 0.505 | 0.582 | 0.593 |
| (−0.375, 0, 0.25) | −0.435 | −0.400 | 0.219 | 0.236 | 0.486 | 0.494 | 0.561 | 0.615 |
| (−0.375, −0.375, 0.25) | −0.438 | −0.400 | 0.219 | 0.239 | 0.484 | 0.505 | 0.565 | 0.601 |
| (0.375, 0.375, 0) | −0.432 | −0.405 | 0.221 | 0.236 | 0.491 | 0.495 | 0.551 | 0.617 |
| (0.375, 0.375, 0.5) | −0.432 | −0.406 | 0.222 | 0.235 | 0.477 | 0.511 | 0.574 | 0.592 |
| (0.375, 0, 0.25) | −0.425 | −0.410 | 0.223 | 0.231 | 0.472 | 0.511 | 0.565 | 0.609 |
| (0.375, 0, 0.5) | −0.424 | −0.410 | 0.224 | 0.231 | 0.476 | 0.504 | 0.554 | 0.622 |
| (0.375, 0.375, 0.25) | −0.419 | −0.418 | 0.228 | 0.229 | 0.480 | 0.506 | 0.555 | 0.613 |
| (0.375, 0.062, 0) | −0.435 | −0.395 | 0.254 | 0.267 | 0.535 | 0.554 | 0.605 | 0.611 |
| (−0.312, 0.062, 0) | −0.436 | −0.393 | 0.254 | 0.268 | 0.538 | 0.557 | 0.595 | 0.613 |
| (−0.312, 0.062, 0.25) | −0.434 | −0.396 | 0.254 | 0.267 | 0.538 | 0.554 | 0.583 | 0.626 |
| (−0.312, −0.375, 0.25) | −0.438 | −0.394 | 0.254 | 0.269 | 0.541 | 0.559 | 0.588 | 0.612 |
| (−0.062, −0.375, 0.25) | −0.436 | −0.394 | 0.254 | 0.267 | 0.538 | 0.548 | 0.592 | 0.625 |
| (0.375, 0.312, 0) | −0.433 | −0.399 | 0.255 | 0.267 | 0.543 | 0.553 | 0.580 | 0.625 |
| (0.375, 0.312, 0.5) | −0.431 | −0.401 | 0.256 | 0.266 | 0.539 | 0.561 | 0.593 | 0.610 |
| (0.375, 0.062, 0.25) | −0.423 | −0.408 | 0.257 | 0.263 | 0.531 | 0.558 | 0.591 | 0.625 |
| (−0.062, 0.312, 0.25) | −0.426 | −0.403 | 0.257 | 0.264 | 0.532 | 0.564 | 0.589 | 0.618 |
| (0.375, 0.062, 0.5) | −0.425 | −0.405 | 0.257 | 0.263 | 0.532 | 0.554 | 0.585 | 0.632 |
| (−0.312, 0.062, 0.5) | −0.420 | −0.409 | 0.258 | 0.263 | 0.532 | 0.561 | 0.580 | 0.628 |
| (0.375, 0.312, 0.25) | −0.418 | −0.414 | 0.260 | 0.262 | 0.541 | 0.553 | 0.584 | 0.624 |
| (−0.125, −0.312, 0.25) | −0.357 | −0.302 | 0.269 | 0.271 | 0.591 | 0.600 | 0.630 | 0.636 |
| (0.312, 0.125, 0) | −0.355 | −0.303 | 0.270 | 0.271 | 0.588 | 0.602 | 0.629 | 0.639 |
| (0.312, 0.188, 0) | −0.355 | −0.305 | 0.270 | 0.272 | 0.591 | 0.606 | 0.624 | 0.635 |
| (0.312, 0.125, 0.25) | −0.339 | −0.320 | 0.270 | 0.271 | 0.585 | 0.606 | 0.628 | 0.641 |
| (0.312, 0.188, 0.25) | −0.337 | −0.322 | 0.270 | 0.271 | 0.587 | 0.612 | 0.621 | 0.638 |
| (−0.188, −0.312, 0.25) | −0.357 | −0.302 | 0.270 | 0.272 | 0.591 | 0.605 | 0.625 | 0.637 |
| (0.312, 0.125, 0.5) | −0.342 | −0.317 | 0.270 | 0.271 | 0.587 | 0.604 | 0.629 | 0.638 |

For the density VASP printed:

```
       N       E                     dE             d eps       ncg     rms          rms(c)
DAV:   1    -0.479635688074E+03   -0.47964E+03   -0.89045E+00 21140   0.180E+01    0.606E+00
DAV:   2    -0.480075522875E+03   -0.43983E+00   -0.58300E+00 22030   0.231E+01    0.763E+00
DAV:   3    -0.478810029845E+03    0.12655E+01   -0.14040E+00 21380   0.118E+01    0.119E+00
DAV:   4    -0.478854848966E+03   -0.44819E-01   -0.16694E-01 22750   0.294E+00    0.932E-01
DAV:   5    -0.478848694136E+03    0.61548E-02   -0.49028E-02 22910   0.200E+00    0.475E-01
DAV:   6    -0.478848281358E+03    0.41278E-03   -0.17098E-02 23000   0.951E-01    0.168E-01
DAV:   7    -0.478848359424E+03   -0.78065E-04   -0.34462E-03 21510   0.471E-01    0.123E-01
DAV:   8    -0.478848249142E+03    0.11028E-03   -0.60687E-04 15860   0.267E-01    0.615E-02
DAV:   9    -0.478848292753E+03   -0.43611E-04   -0.58534E-04 16870   0.143E-01    0.250E-02
DAV:  10    -0.478848292458E+03    0.29484E-06   -0.49659E-05 11850   0.858E-02
   1 F= -.47884829E+03 E0= -.47883490E+03  d E =-.267912E-01
```

### The bands near the Fermi level

Counting the electrons on the fine mesh at 300 K puts the Fermi level +9 meV from VASP's. The sheets are:

| Band | Share of the zone filled | States per eV and cell | Speed (10⁶ m/s) | Width (eV) |
| --- | --- | --- | --- | --- |
| 125 | 0.982 | 0.882 | 0.098 | 1.31 |
| 126 | 0.977 | 1.18 | 0.087 | 1.29 |
| 127 | 0.021 | 1.30 | 0.071 | 0.72 |
| 128 | 0.020 | 1.26 | 0.070 | 0.74 |

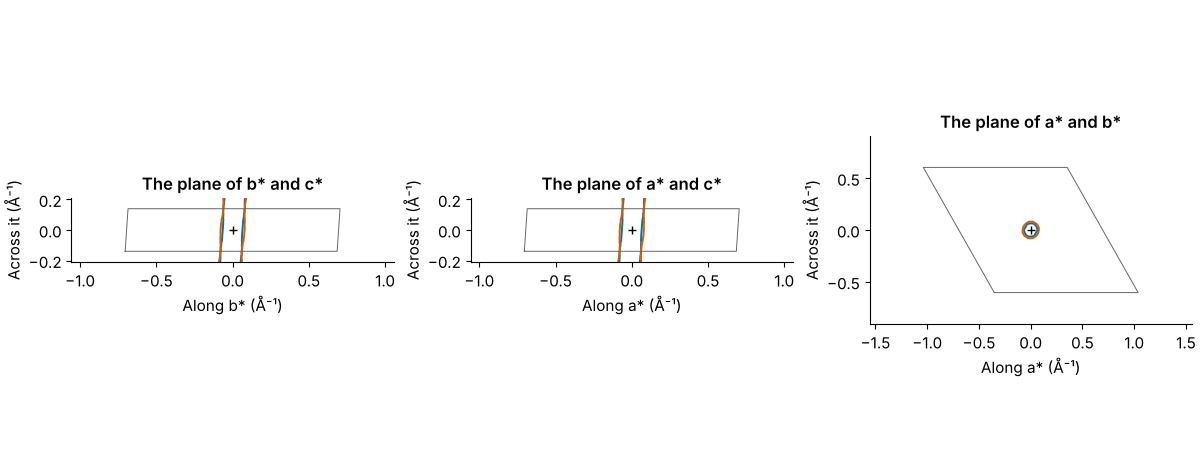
The surface at the chemical potential for 300 K in the bands of MgTiH2N (S1), cut by three planes through Γ, which the cross marks. The grey outline is one cell of the reciprocal lattice, whose a*, b* and c* lie along the Cartesian directions (0.50, −0.86, 0.07), (0.50, 0.86, 0.07) and (0.00, 0.00, 1.00). Colours tell the bands apart.

### Conduction

With one time τ between collisions, σ/τ = e² ∑ vv (−∂f/∂E) over a unit volume. At 300 K, in 10¹⁹ S/(m s), it is:

```
    0.443     0.000     0.000
    0.000     0.447     0.000
    0.000     0.000     0.010
```

Each principal value gives a plasma energy ħ√(σ/τε₀). With one free path λ instead, σ/λ is the same sum with each term over its speed. In 10¹⁴ S/m² it is:

```
    0.478     0.000     0.000
    0.000     0.493     0.000
    0.000     0.000     0.009
```

4 bands are partly filled at 300 K, with 0.077 states per eV and atom and a root mean square speed of 0.080×10⁶ m/s. The unscreened plasma energies along the principal axes are 0.070, 0.47 and 0.47 eV. The product of the resistivity and the free path is 310×10⁻¹⁶ Ω m², the inverse of the mean σ/λ, which is for grains side by side.

| T (K) | Fermi level (meV) | States per eV and atom | σ/τ (S/(m s)) | σ/τ on the coarser mesh | S (μV/K) | S on the coarser mesh |
| --- | --- | --- | --- | --- | --- | --- |
| 300 | +9 | 0.0771 | 3.00×10¹⁸ | 2.94×10¹⁸ | −13.2 | −10.1 |
| 600 | −3 | 0.0795 | 6.98×10¹⁸ | 6.90×10¹⁸ | −23.0 | −23.4 |
| 900 | −12 | 0.0797 | 1.11×10¹⁹ | 1.12×10¹⁹ | −20.0 | −19.8 |

### Limits

The electrons exactly fill a set of bands, whose top lies 0.002 eV below the next band's bottom among the calculated points. So at 0 K there is little or no Fermi surface, and these values are those of carriers that heat excites. The crystal conducts over twenty times worse along (0.00, 0.00, 1.00) than across it, so band transport hardly applies that way. Two bands touch within 0.1 eV of the Fermi level. The Fourier series rounds that crossing, which tends to make the density of states too high and the speeds too low. A mesh twice as coarse, on the same density, changes the mean σ/τ by 2%, and a Fourier series smooths the places where bands cross. Spin–orbit coupling is left out. The time between collisions wasn't calculated, since that needs the coupling to phonons, so no resistivity is predicted. One time for all carriers often gives a metal's Seebeck coefficient the wrong sign.
